# Adsorption of small molecules: CsZnCuF4, polymorph S1 (part 2 of 2)

Calculated in a learned interatomic potential, except where DFT or a functional is named. The DFT runs are in VASP (r²SCAN+rVV10).

The nominal charges in CsZnCuF4 are Cs +1, Zn +2, Cu +1 and F -1.

## The check in DFT

For CO₂ alone:

```
  FREE ENERGIE OF THE ION-ELECTRON SYSTEM (eV)
  ---------------------------------------------------
  free  energy   TOTEN  =       -25.19075556 eV

  energy  without entropy=      -25.19075556  energy(sigma->0) =      -25.19075556
```

So E = −602.9988 − (−577.3701) − (−25.1908) = −0.438 eV, against PET-MAD's −0.619. The largest force on the molecule's atoms is 0.19 eV/Å.

With NH₃:

```
       N       E                     dE             d eps       ncg     rms          rms(c)
DAV:   1    -0.599274286682E+03   -0.59927E+03   -0.21460E+01  4005   0.286E+01    0.164E+01
DAV:   2    -0.607952737462E+03   -0.86785E+01   -0.20279E+02  4005   0.821E+01    0.447E+01
DAV:   3    -0.602376050665E+03    0.55767E+01   -0.31883E+01  3705   0.278E+01    0.194E+01
DAV:   4    -0.600373263244E+03    0.20028E+01   -0.62586E+00  3240   0.294E+01    0.122E+01
DAV:   5    -0.598866871733E+03    0.15064E+01   -0.39427E+00  3480   0.166E+01    0.591E+00
DAV:   6    -0.598566536127E+03    0.30034E+00   -0.20605E+00  4545   0.105E+01    0.368E+00
DAV:   7    -0.598336283682E+03    0.23025E+00   -0.27992E-01  4365   0.805E+00    0.253E+00
DAV:   8    -0.598118871222E+03    0.21741E+00   -0.52720E-01  4530   0.146E+01    0.165E+00
DAV:   9    -0.598100177207E+03    0.18694E-01   -0.41564E-01  4500   0.876E+00    0.122E+00
DAV:  10    -0.598114433282E+03   -0.14256E-01   -0.22677E-01  3810   0.270E+00    0.963E-01
DAV:  11    -0.598109614942E+03    0.48183E-02   -0.31743E-02  4155   0.197E+00    0.629E-01
DAV:  12    -0.598109558807E+03    0.56135E-04   -0.30946E-02  4245   0.159E+00    0.450E-01
DAV:  13    -0.598108458007E+03    0.11008E-02   -0.93417E-03  4245   0.858E-01    0.285E-01
DAV:  14    -0.598107971431E+03    0.48658E-03   -0.30954E-03  4470   0.470E-01    0.188E-01
DAV:  15    -0.598108140088E+03   -0.16866E-03   -0.37820E-03  4380   0.362E-01    0.185E-01
DAV:  16    -0.598108017355E+03    0.12273E-03   -0.72047E-04  2430   0.243E-01    0.764E-02
DAV:  17    -0.598108055754E+03   -0.38399E-04   -0.24114E-04  2115   0.127E-01
   1 F= -.59810806E+03 E0= -.59810655E+03  d E =-.300723E-02

  FREE ENERGIE OF THE ION-ELECTRON SYSTEM (eV)
  ---------------------------------------------------
  free  energy   TOTEN  =      -598.10805575 eV

  energy  without entropy=     -598.10504852  energy(sigma->0) =     -598.10655214

 dipolmoment           0.000000      0.000000     -1.824881 electrons x Angstroem

 POSITION                                       TOTAL-FORCE (eV/Angst)
 -----------------------------------------------------------------------------------
      3.96879      2.96541     20.39742         0.001630     -0.052037     -0.002650
      4.28826      4.11841     19.31901         0.061188      0.050384     -0.121399
      3.07239      4.30206     20.40539        -0.035916      0.087961      0.024149
      3.51350      3.63442     19.78417         0.030299     -0.012384      0.098160
      0.72264     10.07284      9.04887        -0.098837     -0.413892      0.006100
      0.52934      7.21553      8.48956        -0.010538     -0.031804      0.024091
      6.38276      4.72746      8.80297        -0.030713      0.018078      0.054903
      4.91302      1.97632      8.98915         0.127441     -0.007573      0.069533
      2.97982     11.45358      8.92397         0.173172     -0.068516      0.040314
      2.94656      5.92090      9.46073        -0.038455      0.034566      0.089458
      1.64294      3.55446      9.37851        -0.122367      0.164579      0.032299
      0.13864      0.69505      9.67693        -0.128293      0.029253      0.123546
      5.29741     10.01569      9.60493        -0.008054     -0.076215      0.084720
      5.50657      7.24354     10.15555         0.090413      0.103155      0.217945
      0.59242      5.65503     11.04859        -0.036804      0.058239      0.209160
      0.33073      8.50762     11.26333         0.058566     -0.021325      0.236127
      4.88845      0.37209     11.30883        -0.000722     -0.091168      0.553387
      1.69749      1.70284     12.46285        -0.075475      0.050334      0.369916
      5.61781      5.37134     12.74254        -0.034008      0.141199      0.185179
      5.33920      8.22636     12.79580        -0.120886      0.029704      0.321150
      0.47089      6.77833     13.60386         0.100411      0.070123      0.424890
      0.56980      3.91751     13.77302         0.045590      0.040697      0.293403
      6.37336      1.42642     13.95278         0.089233     -0.049175      0.272367
      4.18308     10.38873     14.20586         0.122372     -0.074171      0.019258
      2.90783      7.81469     14.34370         0.000593     -0.025526      0.037407
      2.99469      2.64703     14.80901        -0.051850      0.077447      0.140207
      1.66804      0.24531     14.89580        -0.143009      0.030429      0.125051
     -0.46471      9.17252     15.10950        -0.045975     -0.022219      0.062112
      5.36213      6.71305     15.35146         0.002443     -0.081147      0.088570
      5.40779      3.88134     15.30351        -0.035611      0.041384      0.035971
      0.60794      2.47354     16.34489         0.014983      0.028847      0.138733
      0.28074      5.22918     16.32202         0.013039      0.013293      0.093236
      4.18288      8.95591     16.56448         0.113728     -0.057092      0.043772
      1.01914     10.25621     17.61816        -0.096908      0.067719      0.114648
      5.52189      2.15840     17.81655        -0.054166     -0.025806      0.130024
      5.53613      4.98778     18.20367        -0.046316     -0.017944      0.172108
      4.67311      5.33549      9.15093        -0.047234     -0.160272     -0.073042
      3.24478      2.68721      9.23951         0.019516     -0.081943      0.046254
      1.93663      0.19964      9.34586         0.079635      0.295090      0.098622
      3.29297      1.03747     11.88584         0.015176      0.022810     -0.220161
      4.61580      1.93873     14.26516        -0.032005     -0.065000     -0.051462
      2.58301     11.19878     14.53807         0.030084      0.037080     -0.081774
      1.24507      8.55293     14.69666        -0.033033     -0.087247     -0.019236
      2.44492      9.60756     16.68933         0.073176      0.002397     -0.029080
      0.97210      5.46281      9.14067         0.069087     -0.081016     -0.119840
     -0.46604      8.63770      9.40301         0.026821      0.114293     -0.235727
      5.49241      0.10114      9.39636        -0.043092      0.051566     -0.258813
      6.57747      6.93495     11.88584        -0.182673     -0.224771     -0.362924
      1.05207      2.15678     14.40336         0.057579     -0.091260     -0.300891
      6.59662      5.35036     14.48575        -0.000649     -0.049453     -0.206726
      4.82609      8.45392     14.63922        -0.032941      0.125814     -0.084406
      6.38037      3.68830     17.02656         0.006746     -0.026980     -0.223401
      3.06603      8.78194     11.20629         0.103616      0.204418     -0.818193
      6.49367      3.00857     11.28675         0.101509      0.000871     -0.538597
     -0.58239     10.86132     12.48492        -0.072963      0.140304     -0.447195
      2.84525      5.08796     12.56539         0.076428     -0.058763     -0.321148
      3.11611      5.29921     16.45845         0.001856     -0.029203     -0.119347
      5.81939     11.56239     16.56200         0.044315     -0.058221     -0.130876
      6.66711      7.59498     17.76516        -0.040016      0.039513     -0.108912
      2.82905      1.31160     17.74826        -0.051134     -0.029425     -0.200972
 -----------------------------------------------------------------------------------
    total drift:                                0.054292     -0.010504     -0.096008
```

For NH₃ alone:

```
  FREE ENERGIE OF THE ION-ELECTRON SYSTEM (eV)
  ---------------------------------------------------
  free  energy   TOTEN  =       -20.19720939 eV

  energy  without entropy=      -20.19720939  energy(sigma->0) =      -20.19720939
```

So E = −598.1066 − (−577.3701) − (−20.1972) = −0.539 eV, against PET-MAD's −0.506. The largest force on the molecule's atoms is 0.14 eV/Å.

With H₂O, split:

```
       N       E                     dE             d eps       ncg     rms          rms(c)
DAV:   1     0.907918252996E+04    0.90792E+04   -0.18865E+05  2745   0.199E+03
DAV:   2     0.259898087835E+04   -0.64802E+04   -0.61304E+04  3285   0.700E+02
DAV:   3    -0.263190294346E+02   -0.26253E+04   -0.24898E+04  3825   0.466E+02
DAV:   4    -0.726707686650E+03   -0.70039E+03   -0.68794E+03  4635   0.293E+02
DAV:   5    -0.773381585344E+03   -0.46674E+02   -0.46020E+02  4620   0.111E+02
DAV:   6    -0.775433592049E+03   -0.20520E+01   -0.20313E+01  4740   0.203E+01    0.422E+01
DAV:   7    -0.618336589684E+03    0.15710E+03   -0.67227E+01  3765   0.473E+01    0.367E+01
DAV:   8    -0.613635453638E+03    0.47011E+01   -0.82075E+00  4620   0.127E+01    0.339E+01
DAV:   9    -0.594871615216E+03    0.18764E+02   -0.34902E+01  4635   0.540E+01    0.206E+01
DAV:  10    -0.593422059646E+03    0.14496E+01   -0.27812E+01  4680   0.381E+01    0.189E+01
DAV:  11    -0.593747674700E+03   -0.32562E+00   -0.19156E+00  4035   0.700E+00    0.197E+01
DAV:  12    -0.593464512118E+03    0.28316E+00   -0.80243E-01  4200   0.657E+00    0.167E+01
DAV:  13    -0.593991781060E+03   -0.52727E+00   -0.27972E+00  4545   0.101E+01    0.145E+01
DAV:  14    -0.594215846826E+03   -0.22407E+00   -0.11521E+00  4215   0.152E+01    0.131E+01
DAV:  15    -0.593927540890E+03    0.28831E+00   -0.87545E-01  4650   0.135E+01    0.114E+01
DAV:  16    -0.593708034923E+03    0.21951E+00   -0.39327E-01  4350   0.546E+00    0.104E+01
DAV:  17    -0.593591858491E+03    0.11618E+00   -0.12273E-01  4425   0.490E+00    0.102E+01
DAV:  18    -0.593429318407E+03    0.16254E+00   -0.10668E-01  4560   0.616E+00    0.931E+00
DAV:  19    -0.593294358925E+03    0.13496E+00   -0.97186E-02  4650   0.414E+00    0.864E+00
DAV:  20    -0.593281504052E+03    0.12855E-01   -0.18264E-02  4200   0.904E-01    0.857E+00
DAV:  21    -0.593268429805E+03    0.13074E-01   -0.25057E-03  4635   0.366E-01    0.837E+00
DAV:  22    -0.593016721695E+03    0.25171E+00   -0.13582E-01  4335   0.663E+00    0.611E+00
DAV:  23    -0.592941531370E+03    0.75190E-01   -0.10968E-01  4650   0.250E+00    0.523E+00
DAV:  24    -0.592947687654E+03   -0.61563E-02   -0.11341E-02  3960   0.688E-01    0.526E+00
DAV:  25    -0.592886306900E+03    0.61381E-01   -0.21880E-02  4395   0.185E+00    0.461E+00
DAV:  26    -0.592822435911E+03    0.63871E-01   -0.44971E-02  4440   0.237E+00    0.352E+00
DAV:  27    -0.592781188603E+03    0.41247E-01   -0.35148E-02  4605   0.195E+00    0.252E+00
DAV:  28    -0.592748227191E+03    0.32961E-01   -0.30809E-02  4320   0.205E+00    0.168E+00
DAV:  29    -0.592729433624E+03    0.18794E-01   -0.30441E-02  4530   0.158E+00    0.102E+00
DAV:  30    -0.592719906252E+03    0.95274E-02   -0.96641E-03  4440   0.851E-01    0.501E-01
DAV:  31    -0.592712369216E+03    0.75370E-02   -0.92437E-03  4410   0.118E+00    0.185E-01
DAV:  32    -0.592710895528E+03    0.14737E-02   -0.34828E-03  4500   0.396E-01    0.223E-01
DAV:  33    -0.592709802578E+03    0.10930E-02   -0.70884E-04  3720   0.238E-01    0.284E-01
DAV:  34    -0.592708693794E+03    0.11088E-02   -0.18550E-03  4005   0.642E-01    0.433E-01
DAV:  35    -0.592709031835E+03   -0.33804E-03   -0.11543E-03  4350   0.431E-01    0.470E-01
DAV:  36    -0.592710015274E+03   -0.98344E-03   -0.11734E-03  4020   0.472E-01    0.494E-01
DAV:  37    -0.592710982246E+03   -0.96697E-03   -0.48899E-04  3135   0.208E-01    0.493E-01
DAV:  38    -0.592711675912E+03   -0.69367E-03   -0.48951E-04  2355   0.151E-01    0.544E-01
DAV:  39    -0.592712540779E+03   -0.86487E-03   -0.24109E-04  2310   0.229E-01    0.514E-01
DAV:  40    -0.592715363627E+03   -0.28228E-02   -0.20354E-03  4230   0.354E-01    0.481E-01
DAV:  41    -0.592716384467E+03   -0.10208E-02   -0.14786E-04  1995   0.230E-01    0.451E-01
DAV:  42    -0.592717130379E+03   -0.74591E-03   -0.34032E-04  2565   0.346E-01    0.411E-01
DAV:  43    -0.592717509919E+03   -0.37954E-03   -0.78152E-04  3990   0.213E-01    0.356E-01
DAV:  44    -0.592717649983E+03   -0.14006E-03   -0.14242E-04  2115   0.132E-01    0.308E-01
DAV:  45    -0.592717938486E+03   -0.28850E-03   -0.30336E-04  2880   0.127E-01    0.256E-01
DAV:  46    -0.592718434239E+03   -0.49575E-03   -0.49364E-04  3240   0.119E-01    0.174E-01
DAV:  47    -0.592718718425E+03   -0.28419E-03   -0.66876E-05  2025   0.115E-01    0.139E-01
DAV:  48    -0.592718857899E+03   -0.13947E-03   -0.24359E-04  2445   0.826E-02    0.113E-01
DAV:  49    -0.592719003539E+03   -0.14564E-03   -0.52427E-05  1905   0.809E-02    0.102E-01
DAV:  50    -0.592719189207E+03   -0.18567E-03   -0.10770E-04  1965   0.710E-02    0.876E-02
DAV:  51    -0.592719279018E+03   -0.89811E-04   -0.46739E-05  1830   0.672E-02    0.769E-02
DAV:  52    -0.592719443708E+03   -0.16469E-03   -0.12863E-04  2010   0.143E-01    0.197E-02
DAV:  53    -0.592719459898E+03   -0.16191E-04   -0.17948E-04  2370   0.648E-02
   1 F= -.59271946E+03 E0= -.59271854E+03  d E =-.184665E-02

  FREE ENERGIE OF THE ION-ELECTRON SYSTEM (eV)
  ---------------------------------------------------
  free  energy   TOTEN  =      -592.71945990 eV

  energy  without entropy=     -592.71761325  energy(sigma->0) =     -592.71853657

 dipolmoment           0.000000      0.000000     -1.593555 electrons x Angstroem

 POSITION                                       TOTAL-FORCE (eV/Angst)
 -----------------------------------------------------------------------------------
      0.60807      3.95608     19.38891        -0.026540      0.027260      0.009607
      5.07635      4.62711     18.76906         0.003275      0.045095      0.024475
      0.97954      3.79884     18.51843        -0.006458      0.004646      0.059795
      0.72264     10.07284      9.04887        -0.104606     -0.426959      0.000572
      0.52934      7.21553      8.48956        -0.010590     -0.037622      0.023408
      6.38276      4.72746      8.80297        -0.021751      0.015638      0.054147
      4.91302      1.97632      8.98915         0.139041     -0.017506      0.073893
      2.97982     11.45358      8.92397         0.179687     -0.060817      0.044999
      2.94656      5.92090      9.46073        -0.047926      0.036937      0.085526
      1.64294      3.55446      9.37851        -0.132385      0.170066      0.034634
      0.13864      0.69505      9.67693        -0.131204      0.032256      0.130482
      5.29741     10.01569      9.60493        -0.010521     -0.068928      0.084723
      5.50657      7.24354     10.15555         0.096471      0.107018      0.228906
      0.59242      5.65503     11.04859        -0.043726      0.051194      0.207967
      0.33073      8.50762     11.26333         0.052991     -0.013002      0.228656
      4.88845      0.37209     11.30883        -0.014608     -0.080233      0.580008
      1.69749      1.70284     12.46285        -0.043821      0.077492      0.270648
      5.61781      5.37134     12.74254        -0.042656      0.052477      0.360669
      5.33920      8.22636     12.79580        -0.120132      0.022083      0.394518
      0.47089      6.77833     13.60386         0.018221      0.107034      0.351160
      0.56980      3.91751     13.77302         0.000651      0.060659      0.381917
      6.37336      1.42642     13.95278        -0.023610     -0.024445      0.205166
      4.21535     10.39559     14.18392         0.104476     -0.054718      0.047137
      2.89255      7.84337     14.32681        -0.022582     -0.008938      0.057803
      3.03416      2.71362     14.81945        -0.042487      0.058243      0.132250
      1.69876      0.23655     14.84099        -0.100221     -0.007098      0.105272
     -0.47715      9.17618     15.13886        -0.064886     -0.006222      0.077071
      5.31796      6.71531     15.36278         0.020995     -0.088323      0.089517
      5.62518      3.87479     15.58246        -0.004172      0.030020      0.091591
      0.57756      2.25537     16.25013        -0.027512      0.058553      0.163347
      0.32994      5.48806     16.26069         0.007695     -0.020533      0.112815
      4.15170      9.00292     16.55665         0.099710     -0.059383      0.025459
      1.05099     10.46379     17.62302        -0.091488      0.042022      0.051757
      5.19160      3.42743     18.25936         0.055878     -0.038041      0.017450
      5.00198      5.61168     19.02973         0.006829     -0.041470      0.049899
      4.67311      5.33549      9.15093        -0.050458     -0.161491     -0.081034
      3.24478      2.68721      9.23951         0.015200     -0.094346      0.045403
      1.93663      0.19964      9.34586         0.090785      0.312173      0.107320
      3.29297      1.03747     11.88584         0.072256     -0.016688     -0.294793
      4.65612      2.00542     14.30863        -0.003188     -0.077884     -0.069248
      2.61835     11.20692     14.51235         0.001377      0.042939     -0.073374
      1.23267      8.56150     14.71901        -0.002978     -0.111334     -0.048024
      2.44081      9.72863     16.69919         0.066290     -0.014569     -0.036468
      0.97210      5.46281      9.14067         0.072267     -0.074953     -0.122652
     -0.46604      8.63770      9.40301         0.031681      0.112205     -0.232953
      5.49241      0.10114      9.39636        -0.048227      0.045032     -0.270317
      6.57747      6.93495     11.88584        -0.124080     -0.187607     -0.330610
      1.08701      2.14710     14.35285         0.060873     -0.104530     -0.319204
      6.58051      5.36036     14.49814         0.014768     -0.044641     -0.233121
      4.80253      8.44632     14.64059        -0.021618      0.165054     -0.124535
      6.88684      3.78433     17.15039         0.000482      0.018168     -0.175654
      3.06603      8.78194     11.20629         0.098336      0.201032     -0.815156
      6.49367      3.00857     11.28675         0.096608      0.006919     -0.568283
     -0.58239     10.86132     12.48492        -0.058979      0.093942     -0.485597
      2.84525      5.08796     12.56539         0.034381     -0.001078     -0.275662
      3.13345      5.32691     16.57927         0.000248      0.001997     -0.128468
      5.81672     11.54700     16.51347         0.040537     -0.045218     -0.094208
      6.68961      7.70791     17.81102        -0.014382      0.067284     -0.095906
      2.83733      1.62406     17.87899        -0.024218     -0.076862     -0.134701
 -----------------------------------------------------------------------------------
    total drift:                                0.024001      0.010938      0.058068
```

So E = −592.7185 − (−577.3701) − (−15.0644) = −0.284 eV, against PET-MAD's −0.257. The largest force on the molecule's atoms is 0.06 eV/Å.

## Result

| Molecule | PET-MAD (eV) | DFT at that geometry, where checked (eV) | Closest contacts (Å) |
| --- | --- | --- | --- |
| H₂O | −0.80 | −0.79 | H–F 1.64, O–F 2.61 |
| CO₂ | −0.62 | −0.44 | C–F 2.57, O–F 2.83 |
| NH₃ | −0.51 | −0.54 | H–F 1.89, N–F 2.90 |
| H₂O, split | −0.26 | −0.28 | H–F 1.02, O–Zn 1.91 |
| CO | −0.23 |  | C–Cu 2.34, O–F 2.98 |

DFT differs from PET-MAD by +0.01, +0.18, −0.03 and −0.03 eV. The largest in size, 0.18 eV, is taken as PET-MAD's error bar for the molecules that were checked.

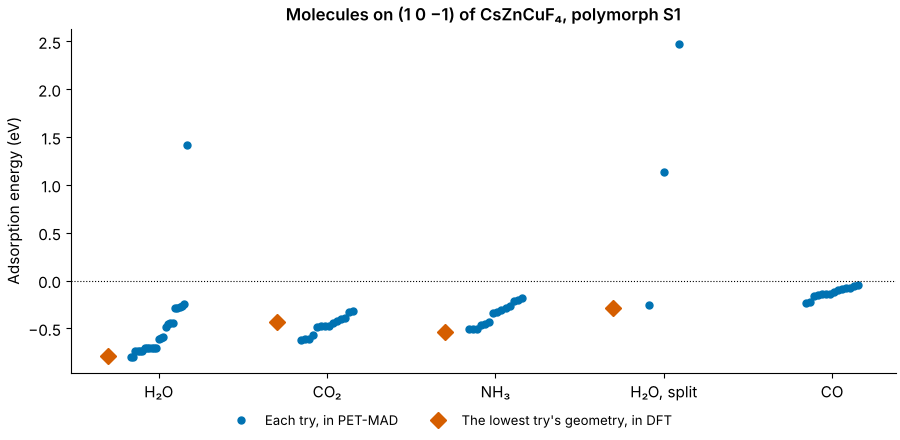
The adsorption energy at the end of each try that counts. Below zero the molecule is bound.

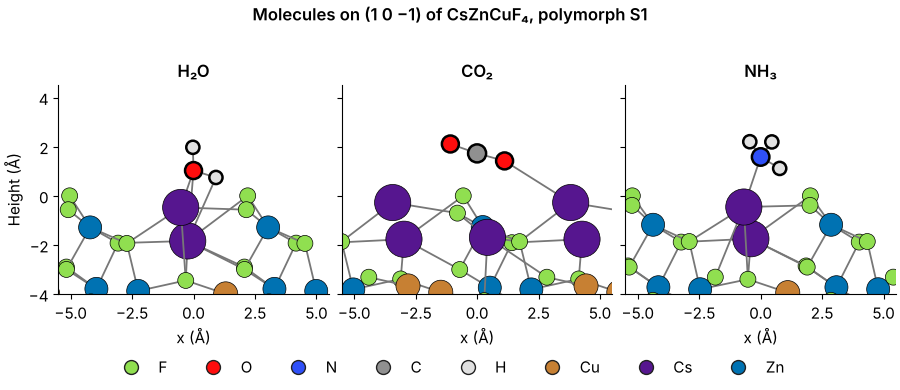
The geometries of the most strongly bound molecules in PET-MAD, seen along y, with a slice of the slab 7.2 Å deep. The molecule's atoms have heavy outlines and are drawn in front, and heights are from the face's outermost atom, which can lie outside the slice.

## Limits

These are static energies at 0 K for one molecule in each cell, with no zero-point energy or entropy. No barrier to splitting was calculated, and a search from random starts can miss the lowest site. Molecules with a spin, such as O₂, were left out, as PET-MAD has none. CO₂ was only started straight, and its lowest try stayed nearly so. Bent and bonded to the face, it might bind far more strongly. Under H₂O, split, an atom of the face moves 1.4 Å.
